# The orderings of V2CrGeF20 on framework F3

The nominal charges in V2CrGeF20 are V +5, Cr +6, Ge +4 and F -1. This lists ways in which its elements can be arranged on one framework, each relaxed, atoms and cell together. These energies come from a learned interatomic potential, not from DFT, and are for static structures at zero pressure.

Framework F3 was taken from state S56. In its cell of 48 atoms, V, Cr and Ge share sites, which gives 420 arrangements. With the shared sites taken as alike it has space group Cm, and 2 symmetry operations map the cell on itself. Symmetry leaves 420 distinct ones, and all were relaxed. In 124 the atoms left the framework as they relaxed.

The mean cell, in Å and degrees: a 5.467, b 10.725, c 13.018, α 108.1, β 102.1, γ 90.0
Its other atoms, in fractional coordinates:
F 0.462 0.890 0.921
F 0.781 0.525 0.067
F 0.311 0.526 0.067
F 0.748 0.105 0.001
F 0.287 0.106 0.000
F 0.480 0.337 0.937
F 0.302 0.671 0.578
F 0.658 0.616 0.291
F 0.479 0.483 0.397
F 0.104 0.882 0.651
F 0.270 0.952 0.509
F 0.939 0.484 0.397
F 0.012 0.326 0.996
F 0.809 0.036 0.594
F 0.853 0.336 0.174
F 0.137 0.149 0.773
F 0.128 0.551 0.231
F 0.674 0.153 0.775
F 0.329 0.332 0.178
F 0.572 0.882 0.651
F 0.199 0.479 0.855
F 0.593 0.115 0.182
F 0.292 0.915 0.090
F 0.859 0.451 0.693
F 0.503 0.665 0.978
F 0.795 0.919 0.086
F 0.312 0.417 0.597
F 0.316 0.299 0.611
F 0.992 0.745 0.444
F 0.790 0.645 0.556
F 0.922 0.963 0.816
F 0.478 0.743 0.444
F 0.076 0.777 0.167
F 0.683 0.479 0.855
F 0.951 0.968 0.309
F 0.982 0.676 0.937
F 0.114 0.107 0.214
F 0.121 0.672 0.761
F 0.400 0.956 0.299
F 0.658 0.670 0.762
The shared sites:
1 0.880 0.047 0.728
2 0.074 0.403 0.133
3 0.286 0.816 0.548
4 0.535 0.022 0.039
5 0.912 0.593 0.801
6 0.122 0.941 0.209
7 0.718 0.593 0.416
8 0.494 0.502 0.963

Each line gives the elements on the shared sites in that order, the space group before relaxing if it isn't P1, the number of arrangements that symmetry makes the same as this one, the relaxed volume in Å³/atom, and the energy in meV per atom above the lowest state of V2CrGeF20 that the search found. These are the 100 lowest of the 420, in no order.

Ge Cr Cr V V V V Ge, Cm, ×1, 15.17, +8.3
V Ge Ge V V Cr Cr V, Cm, ×1, 15.39, +12.0
V Cr V V Cr V Ge Ge, Cm, ×1, 14.11, +6.9, left the framework
V V Ge Cr Ge V Cr V, Cm, ×1, 15.05, +10.9
Cr Cr Ge V V V V Ge, Cm, ×1, 14.33, +3.6
V V V Cr Ge V Ge Cr, Cm, ×1, 14.60, +12.0, left the framework
V Ge V V V Cr Ge Cr, Cm, ×1, 15.40, +14.6
Cr V Ge V Cr V V Ge, Cm, ×1, 14.37, +4.1
V V Ge Cr Ge Cr V V, Cm, ×1, 15.12, +13.4
Cr V Cr V V V Ge Ge, Cm, ×1, 14.14, +9.1, left the framework
Ge V Cr V Cr V V Ge, Cm, ×1, 15.21, +8.5
V V V Cr V Cr Ge Ge, Cm, ×1, 14.05, +8.0, left the framework
V Ge Ge Cr V Cr V V, Cm, ×1, 15.49, +13.0
V V V V Ge Cr Ge Cr, Cm, ×1, 14.66, +12.1, left the framework
Cr Cr V V Ge V Ge V, Cm, ×1, 14.71, +13.5, left the framework
V Cr Cr V Ge V Ge V, Cm, ×1, 14.64, +13.8, left the framework
V Ge Ge Cr V V Cr V, Cm, ×1, 15.47, +11.7
V V Ge V Ge Cr Cr V, Cm, ×1, 15.26, +12.3
V V Ge Cr V V Cr Ge, Cm, ×1, 14.33, +3.8
Cr Ge V Cr V V V Ge, Cm, ×1, 13.81, +13.6, left the framework
Ge V V Cr V V Cr Ge, Cm, ×1, 15.19, +9.3
V V Ge V Ge V Cr Cr, Cm, ×1, 15.00, +10.0
Cr Cr Ge V Ge V V V, Cm, ×1, 15.06, +10.6
V Ge Ge Cr V V V Cr, Cm, ×1, 15.43, +11.3
Ge V V Cr V Cr V Ge, Cm, ×1, 15.32, +10.8
V V Ge V Ge Cr V Cr, Cm, ×1, 15.11, +12.0
V V Ge Cr V Cr V Ge, Cm, ×1, 14.39, +6.1
Cr V Cr V Ge V Ge V, Cm, ×1, 14.67, +14.7, left the framework
Ge Ge V Cr V V V Cr, Cm, ×1, 15.88, +14.4
V V V Cr Ge Cr Ge V, Cm, ×1, 14.63, +13.8, left the framework
Cr V V V Cr V Ge Ge, Cm, ×1, 14.13, +7.4, left the framework
V Ge Ge V V Cr V Cr, Cm, ×1, 15.33, +11.6
V V Ge Cr Ge V V Cr, Cm, ×1, 14.90, +10.3
Cr Ge Ge V Cr V V V, Cm, ×1, 15.52, +12.2
V V Cr V Cr V Ge Ge, Cm, ×1, 14.17, +7.6, left the framework
V Cr Cr V V V Ge Ge, Cm, ×1, 14.11, +6.8, left the framework
Ge Cr V V Cr V V Ge, Cm, ×1, 15.21, +8.4
V Ge Ge V V V Cr Cr, Cm, ×1, 15.36, +11.1
Cr Ge V V V Cr V Ge, Cm, ×1, 13.74, +13.5, left the framework
Ge V V V V Cr Cr Ge, Cm, ×1, 15.27, +9.6
Cr Cr V V V V Ge Ge, Cm, ×1, 14.07, +6.8, left the framework
V V Ge V V Cr Cr Ge, Cm, ×1, 14.39, +4.5
Ge Ge V V V V Cr Cr, Cm, ×1, 15.90, +14.6
V Cr Ge V Cr V V Ge, Cm, ×1, 14.33, +4.0
V Cr Ge V Ge Cr V V, Cm, ×1, 15.21, +12.3
V Cr V Cr V V Ge Ge, Cm, ×1, 14.03, +6.8, left the framework
V Cr V V Ge V Ge Cr, Cm, ×1, 14.69, +13.3, left the framework
Cr V Ge Cr V V V Ge, Cm, ×1, 14.34, +4.5
V V Cr V Ge Cr Ge V, Cm, ×1, 14.65, +13.5, left the framework
Cr V V V Ge Cr Ge V, Cm, ×1, 14.70, +13.3, left the framework
V Cr Ge V Ge V Cr V, Cm, ×1, 15.11, +11.2
V V V Cr Cr V Ge Ge, Cm, ×1, 14.13, +6.8, left the framework
Ge V Cr Cr V V V Ge, Cm, ×1, 15.20, +9.2
Cr V Ge V Ge V V Cr, Cm, ×1, 14.98, +9.9
V Ge Ge Cr Cr V V V, Cm, ×1, 15.57, +12.0
Cr Ge Ge V V V V Cr, Cm, ×1, 15.38, +11.3
V Ge Ge V Cr Cr V V, Cm, ×1, 15.45, +12.6
V V V V Cr Cr Ge Ge, Cm, ×1, 14.13, +6.9, left the framework
Ge V Cr V V Cr V Ge, Cm, ×1, 15.24, +9.3
Ge Ge Cr V V V V Cr, Cm, ×1, 15.87, +14.2
Cr V V Cr Ge V Ge V, Cm, ×1, 14.65, +13.1, left the framework
V V Cr Cr Ge V Ge V, Cm, ×1, 14.58, +13.6, left the framework
Cr V Ge V V Cr V Ge, Cm, ×1, 14.40, +5.1
Cr V Ge V V V Cr Ge, Cm, ×1, 14.34, +4.3
V Cr V V V Cr Ge Ge, Cm, ×1, 14.13, +6.2, left the framework
V Ge Ge V Cr V Cr V, Cm, ×1, 15.46, +11.6
V Cr Ge Cr Ge V V V, Cm, ×1, 14.99, +11.1
Ge V Cr V V V Cr Ge, Cm, ×1, 15.14, +10.1
V V Ge V Cr V Cr Ge, Cm, ×1, 14.35, +3.6
V Cr V Cr Ge V Ge V, Cm, ×1, 14.66, +13.1, left the framework
V Cr Ge V V Cr V Ge, Cm, ×1, 14.35, +4.3
Ge Cr V V V Cr V Ge, Cm, ×1, 15.27, +9.0
Ge V V V Cr V Cr Ge, Cm, ×1, 15.19, +8.4
Cr Ge V V Cr V V Ge, Cm, ×1, 13.87, +12.0, left the framework
Cr Ge Ge V V V Cr V, Cm, ×1, 15.33, +12.0
Cr V V V V Cr Ge Ge, Cm, ×1, 14.12, +7.4, left the framework
Ge Cr V V V V Cr Ge, Cm, ×1, 15.17, +8.4
Ge V V V Cr Cr V Ge, Cm, ×1, 15.31, +9.3
V Ge Ge V Cr V V Cr, Cm, ×1, 15.37, +12.3
Cr V Ge Cr Ge V V V, Cm, ×1, 15.04, +11.1
V V Cr V V Cr Ge Ge, Cm, ×1, 14.10, +7.9, left the framework
Cr Ge Ge V V Cr V V, Cm, ×1, 15.43, +12.4
V V Ge V Cr Cr V Ge, Cm, ×1, 14.41, +5.1
V Cr Ge V V V Cr Ge, Cm, ×1, 14.32, +3.1
Cr V V V Ge V Ge Cr, Cm, ×1, 14.71, +12.5, left the framework
V V Cr V Ge V Ge Cr, Cm, ×1, 14.66, +12.7, left the framework
V V Ge Cr Cr V V Ge, Cm, ×1, 14.36, +4.3
Ge V V Cr Cr V V Ge, Cm, ×1, 15.25, +9.0
V V Cr Cr V V Ge Ge, Cm, ×1, 14.05, +8.0, left the framework
Cr V Ge V Ge Cr V V, Cm, ×1, 15.24, +12.1
Cr Ge Ge Cr V V V V, Cm, ×1, 15.53, +12.3
V Cr V Ge V V Cr Ge, Cm, ×1, 14.85, +12.5, left the framework
Cr V V Cr V V Ge Ge, Cm, ×1, 14.09, +7.6, left the framework
Cr V Ge V Ge V Cr V, Cm, ×1, 15.00, +9.6
V Cr V Ge V Cr V Ge, Cm, ×1, 15.11, +7.2, left the framework
V V V Ge Cr V Cr Ge, Cm, ×1, 14.96, +10.8, left the framework
V Cr Ge V Ge V V Cr, Cm, ×1, 14.99, +11.9
Ge Cr V Cr V V V Ge, Cm, ×1, 15.24, +8.9
V Cr Ge Cr V V V Ge, Cm, ×1, 14.32, +3.8
V Cr V V Ge Cr Ge V, Cm, ×1, 14.70, +13.1, left the framework

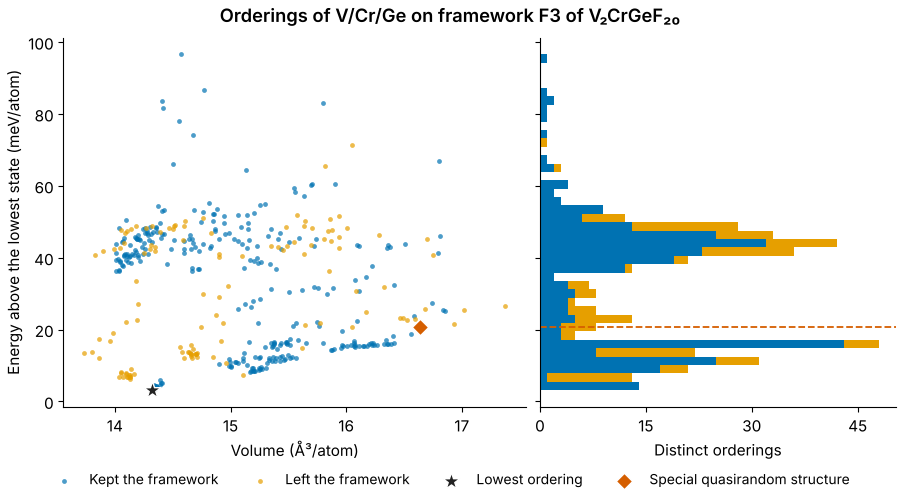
The 420 distinct orderings of V/Cr/Ge in the 48-atom cell of framework F3 lie from +3.1 to +96.6 meV/atom once relaxed. The special quasirandom structure lies at +20.6. The mean over all arrangements is +31.6. In 124 the atoms left the framework.
